# The electronic structure of KTlV6Ag2Au2O18, state by state (part 1 of 2)

The nominal charges in KTlV6Ag2Au2O18 are K +1, Tl +1, V +5, Ag +1, Au +1 and O -2. A search with a learned interatomic potential found its low states, of which a few were chosen to stand for the rest. The states were relaxed in DFT (VASP 6.6.1, r²SCAN+rVV10, PAW, a cutoff of 600 eV, no spin-orbit coupling and no U), keeping their symmetry. They were picked by the potential's energies, as the lowest states of the close polymorphs and of some unlike ones, with samples of the orderings, so some low states are left out. The relaxations used a coarser k-mesh than the final energies and bands. A structure is given by its space group, its conventional cell in Å and degrees, and one atom of each site, with its Wyckoff position and fractional coordinates. Wave vectors and meshes refer to the primitive cell that was calculated, which isn't always the one printed. An atom's neighbours are those within 1.2 times the distance of its nearest, with each distance scaled by the two atoms' covalent radii, and any within the sum of those radii.

F1-1, one ordering of polymorph F1, has 60 atoms in the cell that was calculated.
Its relaxation, from the learned potential's structure, with the volume in Å³/atom, the pressure in GPa, the largest force in eV/Å and the energy in meV/atom above the last step's:
13.595 -0.85 0.390 +1.81
13.366 +0.22 0.362 +1.76
13.444 +0.12 0.132 +0.30
13.500 -0.08 0.145 +0.33
13.484 -0.12 0.068 +0.08
13.450 -0.02 0.091 +0.09
13.455 +0.02 0.036 0.00
Relaxed:
P1; a 8.592, b 9.845, c 10.639, α 110.8, β 104.3, γ 92.1
K 0.008 0.512 0.495
K 0.004 0.514 0.835
Tl 0.838 0.087 0.680
Tl 0.844 0.092 0.318
V 0.572 0.361 0.542
V 0.249 0.281 0.621
V 0.436 0.622 0.771
V 0.744 0.718 0.695
V 0.572 0.350 0.872
V 0.252 0.282 0.956
V 0.444 0.628 0.105
V 0.744 0.709 0.025
V 0.569 0.351 0.209
V 0.249 0.280 0.286
V 0.438 0.635 0.442
V 0.734 0.723 0.362
Ag 0.900 0.364 0.098
Ag 0.422 0.968 0.048
Ag 0.423 0.969 0.724
Ag 0.423 0.974 0.383
Au 0.110 0.918 0.810
Au 0.109 0.914 0.163
Au 0.103 0.633 0.228
Au 0.106 0.922 0.494
O 0.717 0.664 0.839
O 0.251 0.532 0.713
O 0.606 0.189 0.490
O 0.952 0.736 0.728
O 0.301 0.322 0.477
O 0.054 0.280 0.589
O 0.508 0.389 0.705
O 0.753 0.460 0.604
O 0.494 0.606 0.610
O 0.275 0.096 0.560
O 0.698 0.883 0.744
O 0.413 0.798 0.828
O 0.698 0.664 0.171
O 0.265 0.522 0.029
O 0.604 0.179 0.810
O 0.962 0.721 0.094
O 0.314 0.313 0.810
O 0.055 0.280 0.918
O 0.513 0.373 0.036
O 0.760 0.446 0.943
O 0.514 0.602 0.944
O 0.278 0.096 0.898
O 0.707 0.876 0.073
O 0.405 0.798 0.148
O 0.688 0.670 0.501
O 0.241 0.546 0.360
O 0.600 0.178 0.171
O 0.941 0.745 0.424
O 0.308 0.315 0.144
O 0.051 0.283 0.248
O 0.495 0.389 0.372
O 0.753 0.447 0.277
O 0.499 0.608 0.277
O 0.268 0.095 0.231
O 0.690 0.890 0.402
O 0.415 0.809 0.496
K has 8 or 9 O at 2.63–2.95 Å; Tl has 6 O at 2.66–3.15 Å; V has 4 or 5 O at 1.61–2.16 Å (uncounted ones from 2.19); Ag has 4 or 6 O at 2.20–2.63 Å; Au has 2 O at 1.98–2.08 Å.
By those neighbours, the K polyhedra share faces with one another and form isolated groups; the Tl polyhedra share faces with one another and form isolated groups; the V polyhedra share corners and edges with one another and form chains; the Ag polyhedra share edges with one another and form isolated groups and chains; the Au polyhedra share corners with one another and form isolated groups. All the bonds between cations and anions together form a three-dimensional network.

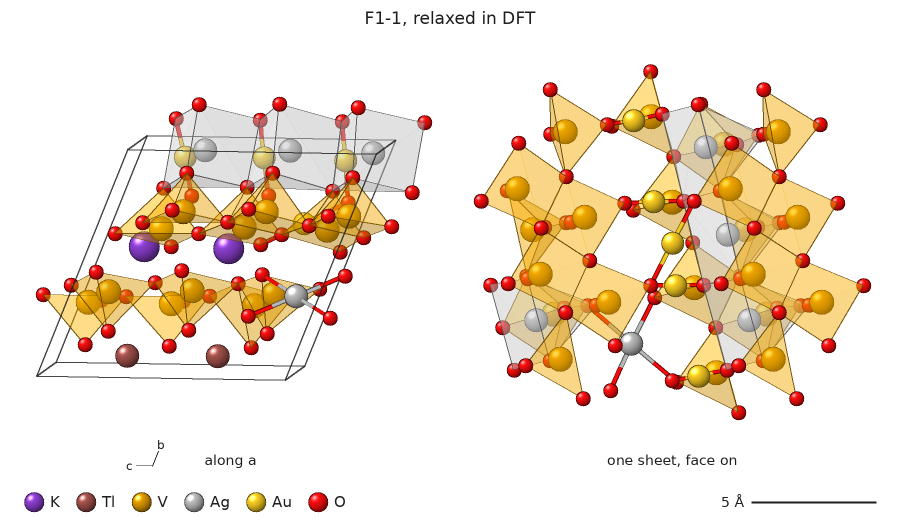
F1-1, relaxed in DFT, seen along a (left) and as one sheet, face on (right), with its conventional cell outlined. Polyhedra are drawn round V and Ag where four to nine neighbours enclose it, and the bonds of K and Tl are left out.

Volume 13.46 Å³/atom. Energy +0.3 meV/atom above DFT's lowest, where the learned potential had 0.0 above its own lowest of these.
On the final k-mesh, 3×3×3, the largest force is 0.035 eV/Å.
The gap is 1.60 eV, and the smallest direct one 1.61 eV.
The valence top lies at k = (0.000, 0.000, 0.000) in the calculated cell's axes, and is 35% Au d, 24% Ag d, 24% O p, 9% V d and 5% Au s. Its inverse masses along x, y and z are 0.15, 0.17 and 0.20 per electron mass.
The conduction bottom lies at k = (0.000, 0.333, 0.000) in the calculated cell's axes, and is 78% V d and 14% O p. Its inverse masses along x, y and z are 0.12, 0.09 and 0.41 per electron mass.
The relaxation and the bands in r²SCAN+rVV10 took 136.1 CPU core-hours.
In our DFT code, on that code's own k-mesh, r²SCAN without rVV10 gives a gap of 1.59 eV and the hybrid with 17.1% exact exchange 2.80 eV. That share is 1/ε∞, with ε∞ = 5.85 from r²SCAN's linear response for F1-3. Adding the shift gives 2.82 eV.
The density of states per eV and atom, smeared by 0.1 eV, against the energy in eV from the valence top. An orbital's share counts only what lies in the atoms' spheres. Energies with no states are left out. Columns: total, O p, V d, Ag d, Au d.
-6.8: 0.13 0.06 0.01 0.00 0.03
-6.6: 0.42 0.20 0.04 0.00 0.08
-6.4: 0.30 0.15 0.04 0.00 0.03
-6.2: 0.32 0.17 0.05 0.00 0.01
-6.0: 0.42 0.21 0.07 0.00 0.01
-5.8: 0.62 0.30 0.10 0.00 0.01
-5.6: 0.71 0.33 0.11 0.01 0.02
-5.4: 0.73 0.34 0.11 0.01 0.04
-5.2: 0.73 0.35 0.10 0.01 0.04
-5.0: 0.68 0.33 0.10 0.02 0.04
-4.8: 0.74 0.36 0.11 0.03 0.04
-4.6: 0.87 0.43 0.12 0.04 0.05
-4.4: 0.94 0.46 0.12 0.05 0.05
-4.2: 0.91 0.45 0.11 0.05 0.04
-4.0: 0.96 0.49 0.12 0.05 0.04
-3.8: 0.91 0.48 0.11 0.04 0.04
-3.6: 0.85 0.45 0.10 0.03 0.04
-3.4: 0.81 0.42 0.09 0.04 0.06
-3.2: 0.72 0.35 0.06 0.04 0.08
-3.0: 0.80 0.37 0.05 0.06 0.11
-2.8: 0.91 0.43 0.05 0.07 0.13
-2.6: 1.05 0.49 0.05 0.09 0.17
-2.4: 1.03 0.47 0.05 0.09 0.20
-2.2: 0.92 0.39 0.04 0.10 0.20
-2.0: 0.92 0.40 0.04 0.13 0.17
-1.8: 1.05 0.40 0.04 0.24 0.17
-1.6: 1.00 0.35 0.03 0.28 0.15
-1.4: 1.00 0.33 0.04 0.30 0.17
-1.2: 0.90 0.27 0.04 0.28 0.17
-1.0: 0.63 0.18 0.03 0.18 0.12
-0.8: 0.62 0.18 0.03 0.19 0.12
-0.6: 0.67 0.19 0.04 0.24 0.09
-0.4: 0.43 0.12 0.03 0.14 0.07
-0.2: 0.20 0.05 0.01 0.05 0.05
0.0: 0.12 0.03 0.01 0.02 0.04
0.2: 0.01 0.00 0.00 0.00 0.00
1.4: 0.01 0.00 0.00 0.00 0.00
1.6: 0.13 0.02 0.09 0.00 0.00
1.8: 0.37 0.05 0.25 0.00 0.01
2.0: 0.66 0.09 0.44 0.01 0.01
2.2: 0.72 0.10 0.48 0.01 0.01
2.4: 0.72 0.11 0.48 0.01 0.01
2.6: 0.88 0.15 0.59 0.01 0.01
2.8: 0.87 0.15 0.57 0.01 0.00
3.0: 0.87 0.16 0.57 0.01 0.00
3.2: 0.41 0.08 0.27 0.00 0.00
3.4: 0.25 0.05 0.14 0.00 0.01
3.6: 0.22 0.04 0.11 0.00 0.01
3.8: 0.21 0.03 0.09 0.00 0.01
4.0: 0.26 0.04 0.10 0.00 0.01
4.2: 0.33 0.05 0.13 0.00 0.01
4.4: 0.40 0.06 0.18 0.00 0.01
4.6: 0.53 0.10 0.26 0.00 0.01
4.8: 0.55 0.11 0.27 0.00 0.01
5.0: 0.65 0.14 0.31 0.00 0.01
5.2: 0.63 0.15 0.31 0.00 0.01
5.4: 0.53 0.13 0.24 0.00 0.01
5.6: 0.51 0.13 0.23 0.00 0.01
5.8: 0.39 0.10 0.15 0.00 0.01
6.0: 0.27 0.07 0.08 0.00 0.01

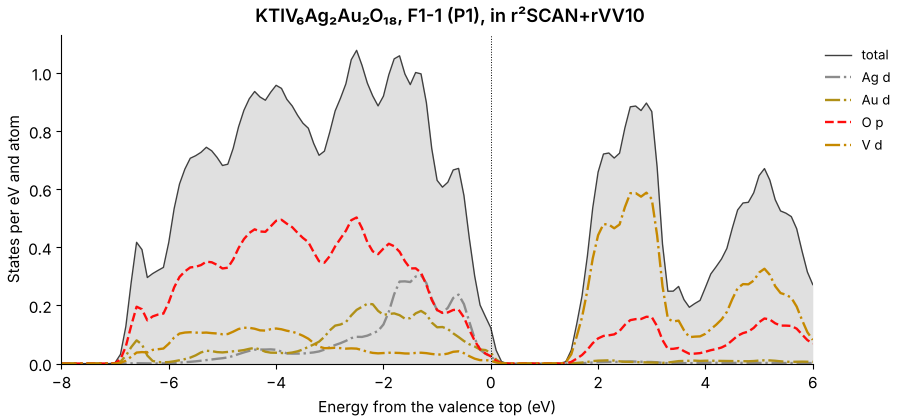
Density of states of F1-1, smeared by 0.1 eV. The gap on the k-mesh is 1.60 eV. The valence top has most weight on Au d, and the conduction bottom on V d. No bands along a path were calculated for this cell of 60 atoms.

F1-11, an ordering of polymorph F1, has 60 atoms in the cell that was calculated.
Relaxed:
P1; a 8.652, b 9.901, c 10.645, α 111.3, β 104.3, γ 92.9
K 0.001 0.511 0.832
K 0.830 0.112 0.328
Tl 0.008 0.518 0.495
Tl 0.833 0.085 0.686
V 0.568 0.359 0.539
V 0.248 0.278 0.618
V 0.439 0.621 0.773
V 0.742 0.718 0.698
V 0.570 0.349 0.870
V 0.250 0.282 0.953
V 0.445 0.627 0.105
V 0.746 0.711 0.029
V 0.564 0.351 0.206
V 0.248 0.275 0.282
V 0.439 0.635 0.442
V 0.734 0.727 0.364
Ag 0.899 0.363 0.098
Ag 0.421 0.965 0.046
Ag 0.418 0.965 0.725
Ag 0.422 0.971 0.382
Au 0.108 0.919 0.814
Au 0.113 0.909 0.157
Au 0.104 0.633 0.226
Au 0.111 0.921 0.494
O 0.710 0.663 0.839
O 0.256 0.523 0.713
O 0.603 0.189 0.484
O 0.949 0.737 0.736
O 0.300 0.318 0.474
O 0.053 0.268 0.583
O 0.509 0.385 0.704
O 0.749 0.462 0.604
O 0.493 0.605 0.610
O 0.280 0.095 0.557
O 0.698 0.883 0.749
O 0.410 0.793 0.829
O 0.700 0.666 0.173
O 0.265 0.523 0.029
O 0.598 0.177 0.810
O 0.964 0.718 0.092
O 0.312 0.310 0.807
O 0.055 0.280 0.916
O 0.509 0.376 0.035
O 0.759 0.444 0.943
O 0.516 0.602 0.946
O 0.275 0.097 0.896
O 0.719 0.879 0.079
O 0.412 0.799 0.150
O 0.688 0.674 0.504
O 0.242 0.547 0.357
O 0.591 0.179 0.163
O 0.941 0.748 0.426
O 0.306 0.316 0.142
O 0.051 0.274 0.240
O 0.493 0.389 0.370
O 0.750 0.446 0.275
O 0.501 0.610 0.278
O 0.270 0.093 0.225
O 0.695 0.894 0.406
O 0.419 0.809 0.499
K has 6 or 9 O at 2.65–3.01 Å; Tl has 5 or 8 O at 2.64–3.05 Å; V has 4 or 5 O at 1.60–2.18 Å (uncounted ones from 2.21); Ag has 4 to 6 O at 2.21–2.66 Å (uncounted ones from 2.73); Au has 2 O at 1.98–2.09 Å.
By those neighbours, the K polyhedra share corners with one another and form isolated groups; no two Tl share an anion; the V polyhedra share corners and edges with one another and form chains; the Ag polyhedra share edges with one another and form isolated groups and chains; the Au polyhedra share corners with one another and form isolated groups. All the bonds between cations and anions together form a three-dimensional network.
Volume 13.56 Å³/atom. Energy +5.7 meV/atom above DFT's lowest, where the learned potential had +4.3 above its own lowest of these.
On the final k-mesh, 3×3×3, the largest force is 0.027 eV/Å.
The gap is 1.61 eV, and the smallest direct one 1.62 eV.
The valence top lies at k = (0.000, 0.000, 0.000) in the calculated cell's axes, and is 34% Au d, 26% Ag d, 24% O p, 8% V d and 5% Au s. Its inverse masses along x, y and z are 0.17, 0.16 and 0.18 per electron mass.
The conduction bottom lies at k = (0.000, 0.333, 0.000) in the calculated cell's axes, and is 78% V d and 14% O p. Its inverse masses along x, y and z are 0.10, 0.10 and 0.39 per electron mass.
The relaxation and the bands in r²SCAN+rVV10 took 9899 s on 60 CPU cores (Intel(R) Xeon(R) Processor).
In our DFT code, on that code's own k-mesh, r²SCAN without rVV10 gives a gap of 1.60 eV and the hybrid with 17.1% exact exchange 2.82 eV. That share is 1/ε∞, with ε∞ = 5.85 from r²SCAN's linear response for F1-3, since this one's own ε∞ wasn't calculated. Adding the shift gives 2.83 eV.

F1-12, an ordered state, assigned to no polymorph, has 60 atoms in the cell that was calculated.
Its relaxation, from the learned potential's structure, with the volume in Å³/atom, the pressure in GPa, the largest force in eV/Å and the energy in meV/atom above the last step's:
13.588 -0.85 0.448 +1.99
13.379 +0.13 0.431 +1.86
13.420 +0.12 0.289 +0.71
13.500 -0.02 0.190 +0.37
13.468 -0.04 0.092 +0.17
13.439 -0.03 0.171 +0.20
13.447 +0.06 0.053 +0.04
13.459 -0.07 0.090 +0.06
13.453 -0.05 0.022 0.00
Relaxed:
P1; a 8.681, b 9.753, c 10.660, α 111.2, β 104.2, γ 92.6
K 0.006 0.501 0.822
K 0.007 0.520 0.171
Tl 0.847 0.098 0.991
Tl 0.846 0.114 0.348
V 0.573 0.362 0.545
V 0.250 0.288 0.622
V 0.443 0.638 0.777
V 0.743 0.720 0.697
V 0.573 0.365 0.877
V 0.253 0.286 0.958
V 0.442 0.631 0.108
V 0.749 0.723 0.030
V 0.580 0.362 0.211
V 0.255 0.290 0.290
V 0.450 0.634 0.442
V 0.753 0.712 0.363
Ag 0.429 0.978 0.059
Ag 0.402 0.971 0.717
Ag 0.397 0.972 0.376
Ag 0.681 0.043 0.623
Au 0.105 0.626 0.560
Au 0.111 0.922 0.833
Au 0.112 0.922 0.140
Au 0.111 0.914 0.493
O 0.690 0.674 0.837
O 0.248 0.545 0.696
O 0.611 0.186 0.499
O 0.947 0.742 0.760
O 0.314 0.320 0.478
O 0.058 0.289 0.584
O 0.501 0.391 0.707
O 0.750 0.466 0.618
O 0.501 0.612 0.612
O 0.270 0.099 0.561
O 0.702 0.892 0.741
O 0.421 0.814 0.834
O 0.723 0.677 0.178
O 0.257 0.542 0.048
O 0.602 0.188 0.822
O 0.953 0.738 0.060
O 0.304 0.324 0.812
O 0.060 0.283 0.928
O 0.511 0.394 0.040
O 0.755 0.461 0.941
O 0.502 0.610 0.947
O 0.279 0.099 0.899
O 0.709 0.893 0.079
O 0.425 0.810 0.166
O 0.702 0.672 0.508
O 0.269 0.532 0.366
O 0.615 0.189 0.155
O 0.967 0.719 0.430
O 0.319 0.321 0.147
O 0.062 0.284 0.248
O 0.517 0.386 0.374
O 0.761 0.462 0.279
O 0.519 0.611 0.281
O 0.281 0.101 0.230
O 0.728 0.887 0.418
O 0.420 0.810 0.491
K has 8 or 9 O at 2.62–2.96 Å; Tl has 6 O at 2.65–3.06 Å; V has 4 or 5 O at 1.62–2.19 Å (uncounted ones from 2.19); Ag has 4 to 6 O at 2.24–2.73 Å (uncounted ones from 2.82); Au has 2 O at 1.98–2.09 Å.
By those neighbours, the K polyhedra share faces with one another and form isolated groups; the Tl polyhedra share faces with one another and form isolated groups; the V polyhedra share corners and edges with one another and form chains; the Ag polyhedra share corners and edges with one another and form chains; the Au polyhedra share corners with one another and form isolated groups. All the bonds between cations and anions together form a three-dimensional network.

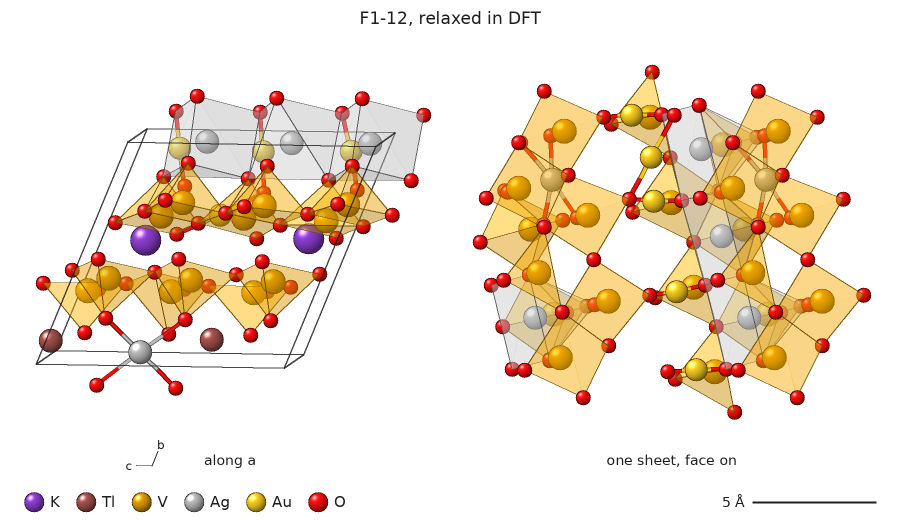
F1-12, relaxed in DFT, seen along a (left) and as one sheet, face on (right), with its conventional cell outlined. Polyhedra are drawn round V and Ag where four to nine neighbours enclose it, and the bonds of K and Tl are left out.

Volume 13.45 Å³/atom. Energy +5.2 meV/atom above DFT's lowest, where the learned potential had +5.3 above its own lowest of these.
On the final k-mesh, 3×3×3, the largest force is 0.022 eV/Å.
The gap is 1.61 eV, and the smallest direct one 1.62 eV.
The valence top lies at k = (0.000, 0.000, 0.000) in the calculated cell's axes, and is 51% Au d, 26% O p, 9% V d, 7% Au s and 5% Ag d. Its inverse masses along x, y and z are 0.15, 0.08 and 0.10 per electron mass.
The conduction bottom lies at k = (0.000, 0.333, 0.000) in the calculated cell's axes, and is 79% V d and 14% O p. Its inverse masses along x, y and z are 0.07, 0.14 and 0.48 per electron mass.
The relaxation and the bands in r²SCAN+rVV10 took 6985 s on 60 CPU cores (AMD EPYC).
In our DFT code, on that code's own k-mesh, r²SCAN without rVV10 gives a gap of 1.58 eV and the hybrid with 17.1% exact exchange 2.77 eV. That share is 1/ε∞, with ε∞ = 5.85 from r²SCAN's linear response for F1-3, since this one's own ε∞ wasn't calculated. Adding the shift gives 2.79 eV.
The density of states per eV and atom, smeared by 0.1 eV, against the energy in eV from the valence top. An orbital's share counts only what lies in the atoms' spheres. Energies with no states are left out. Columns: total, O p, V d, Ag d, Au d.
-6.8: 0.05 0.03 0.00 0.00 0.01
-6.6: 0.40 0.19 0.03 0.00 0.08
-6.4: 0.35 0.18 0.04 0.00 0.04
-6.2: 0.27 0.14 0.04 0.00 0.01
-6.0: 0.42 0.21 0.07 0.00 0.01
-5.8: 0.61 0.30 0.10 0.00 0.01
-5.6: 0.70 0.33 0.11 0.01 0.02
-5.4: 0.76 0.36 0.11 0.01 0.04
-5.2: 0.74 0.36 0.11 0.02 0.04
-5.0: 0.77 0.37 0.11 0.03 0.04
-4.8: 0.79 0.38 0.11 0.04 0.04
-4.6: 0.84 0.40 0.11 0.05 0.05
-4.4: 0.80 0.39 0.10 0.04 0.04
-4.2: 0.85 0.42 0.11 0.04 0.04
-4.0: 0.87 0.45 0.11 0.04 0.04
-3.8: 0.84 0.45 0.11 0.03 0.03
-3.6: 0.82 0.44 0.10 0.03 0.04
-3.4: 0.85 0.44 0.10 0.04 0.05
-3.2: 0.84 0.42 0.08 0.06 0.07
-3.0: 0.87 0.41 0.06 0.08 0.10
-2.8: 0.82 0.37 0.05 0.07 0.13
-2.6: 0.93 0.43 0.05 0.09 0.13
-2.4: 1.03 0.48 0.06 0.11 0.15
-2.2: 0.95 0.39 0.04 0.14 0.18
-2.0: 1.01 0.39 0.04 0.22 0.17
-1.8: 1.16 0.42 0.04 0.28 0.20
-1.6: 1.08 0.39 0.04 0.25 0.21
-1.4: 1.07 0.37 0.04 0.26 0.23
-1.2: 0.90 0.31 0.03 0.22 0.18
-1.0: 0.60 0.21 0.02 0.15 0.12
-0.8: 0.48 0.15 0.02 0.11 0.11
-0.6: 0.62 0.18 0.04 0.20 0.10
-0.4: 0.53 0.15 0.04 0.20 0.06
-0.2: 0.23 0.06 0.01 0.05 0.06
0.0: 0.14 0.03 0.01 0.01 0.06
0.2: 0.01 0.00 0.00 0.00 0.00
1.4: 0.01 0.00 0.00 0.00 0.00
1.6: 0.13 0.02 0.09 0.00 0.00
1.8: 0.35 0.04 0.24 0.00 0.01
2.0: 0.62 0.08 0.42 0.00 0.01
2.2: 0.80 0.11 0.53 0.01 0.01
2.4: 0.61 0.09 0.40 0.01 0.01
2.6: 0.89 0.15 0.59 0.01 0.01
2.8: 1.00 0.18 0.66 0.01 0.01
3.0: 0.81 0.15 0.53 0.00 0.00
3.2: 0.48 0.09 0.31 0.00 0.00
3.4: 0.22 0.04 0.12 0.00 0.01
3.6: 0.20 0.04 0.11 0.00 0.01
3.8: 0.26 0.04 0.11 0.00 0.01
4.0: 0.25 0.04 0.10 0.00 0.01
4.2: 0.26 0.04 0.10 0.00 0.01
4.4: 0.39 0.06 0.17 0.00 0.01
4.6: 0.48 0.09 0.24 0.00 0.01
4.8: 0.54 0.11 0.27 0.00 0.01
5.0: 0.60 0.13 0.30 0.00 0.01
5.2: 0.58 0.13 0.29 0.00 0.01
5.4: 0.53 0.13 0.25 0.00 0.01
5.6: 0.49 0.12 0.22 0.00 0.01
5.8: 0.44 0.11 0.18 0.00 0.01
6.0: 0.34 0.09 0.11 0.00 0.01
6.2: 0.22 0.05 0.05 0.00 0.01
6.4: 0.15 0.03 0.02 0.00 0.00
6.6: 0.21 0.04 0.02 0.00 0.01

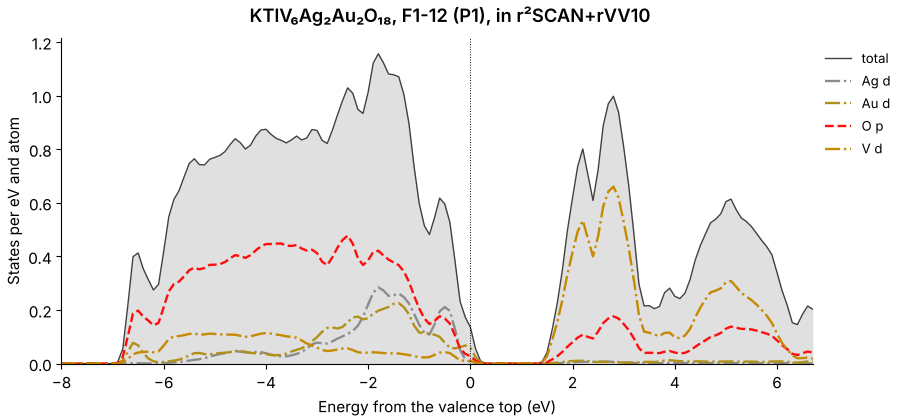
Density of states of F1-12, smeared by 0.1 eV. The gap on the k-mesh is 1.61 eV. The valence top has most weight on Au d, and the conduction bottom on V d. No bands along a path were calculated for this cell of 60 atoms.

F1-2, one ordering of polymorph F1, has 60 atoms in the cell that was calculated.
Its relaxation, from the learned potential's structure, with the volume in Å³/atom, the pressure in GPa, the largest force in eV/Å and the energy in meV/atom above the last step's:
13.594 -0.85 0.386 +1.80
13.364 +0.22 0.360 +1.77
13.445 +0.13 0.131 +0.28
13.504 -0.10 0.141 +0.36
13.489 -0.15 0.075 +0.09
13.470 -0.05 0.057 +0.05
13.462 -0.05 0.025 0.00
Relaxed:
P1; a 8.594, b 9.846, c 10.639, α 110.8, β 104.2, γ 92.1
K 0.008 0.512 0.829
K 0.003 0.515 0.169
Tl 0.838 0.087 0.014
Tl 0.844 0.093 0.652
V 0.569 0.351 0.543
V 0.248 0.280 0.621
V 0.437 0.636 0.776
V 0.734 0.723 0.696
V 0.571 0.361 0.876
V 0.249 0.281 0.955
V 0.436 0.623 0.106
V 0.744 0.718 0.029
V 0.572 0.350 0.206
V 0.251 0.282 0.290
V 0.444 0.628 0.439
V 0.744 0.709 0.359
Ag 0.422 0.969 0.058
Ag 0.423 0.974 0.717
Ag 0.422 0.969 0.382
Ag 0.900 0.365 0.431
Au 0.103 0.634 0.562
Au 0.106 0.922 0.828
Au 0.110 0.918 0.144
Au 0.109 0.914 0.497
O 0.687 0.671 0.836
O 0.240 0.547 0.694
O 0.600 0.179 0.505
O 0.941 0.745 0.758
O 0.307 0.316 0.478
O 0.051 0.283 0.582
O 0.495 0.390 0.706
O 0.752 0.447 0.611
O 0.498 0.608 0.611
O 0.268 0.096 0.565
O 0.690 0.890 0.736
O 0.415 0.809 0.831
O 0.716 0.665 0.173
O 0.251 0.532 0.047
O 0.606 0.190 0.824
O 0.951 0.737 0.062
O 0.300 0.322 0.811
O 0.054 0.281 0.923
O 0.508 0.389 0.039
O 0.753 0.460 0.938
O 0.494 0.606 0.944
O 0.275 0.097 0.894
O 0.698 0.883 0.078
O 0.413 0.798 0.162
O 0.698 0.664 0.505
O 0.264 0.522 0.363
O 0.603 0.179 0.144
O 0.962 0.722 0.428
O 0.314 0.313 0.144
O 0.055 0.281 0.252
O 0.513 0.373 0.370
O 0.760 0.447 0.277
O 0.514 0.602 0.278
O 0.277 0.097 0.232
O 0.708 0.877 0.407
O 0.405 0.799 0.482
K has 8 or 9 O at 2.63–2.95 Å; Tl has 6 O at 2.66–3.15 Å; V has 4 or 5 O at 1.61–2.16 Å (uncounted ones from 2.19); Ag has 4 or 6 O at 2.20–2.63 Å; Au has 2 O at 1.98–2.08 Å.
By those neighbours, the K polyhedra share faces with one another and form isolated groups; the Tl polyhedra share faces with one another and form isolated groups; the V polyhedra share corners and edges with one another and form chains; the Ag polyhedra share edges with one another and form isolated groups and chains; the Au polyhedra share corners with one another and form isolated groups. All the bonds between cations and anions together form a three-dimensional network.

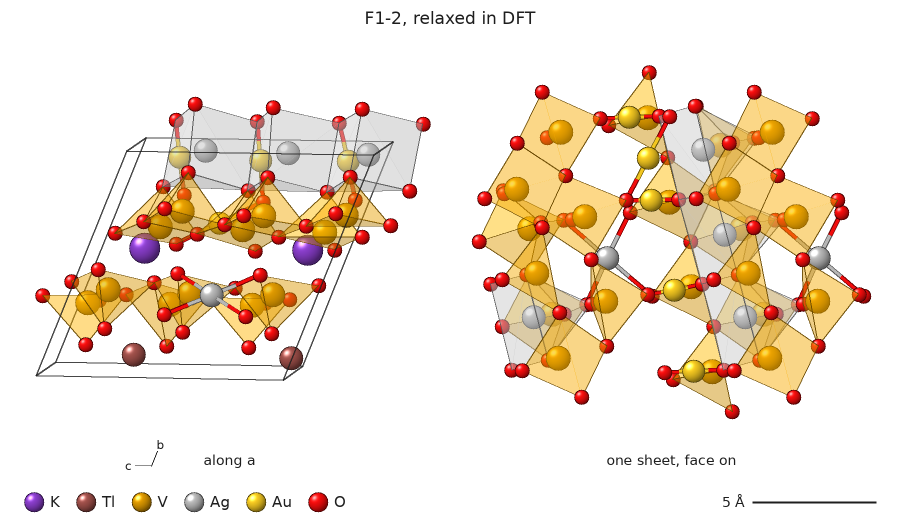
F1-2, relaxed in DFT, seen along a (left) and as one sheet, face on (right), with its conventional cell outlined. Polyhedra are drawn round V and Ag where four to nine neighbours enclose it, and the bonds of K and Tl are left out.

Volume 13.46 Å³/atom. Energy +0.3 meV/atom above DFT's lowest, where the learned potential had 0.0 above its own lowest of these.
On the final k-mesh, 3×3×3, the largest force is 0.028 eV/Å.
The gap is 1.60 eV, and the smallest direct one 1.61 eV.
The valence top lies at k = (0.000, 0.000, 0.000) in the calculated cell's axes, and is 35% Au d, 24% Ag d, 24% O p, 9% V d and 5% Au s. Its inverse masses along x, y and z are 0.15, 0.17 and 0.20 per electron mass.
The conduction bottom lies at k = (0.000, 0.333, 0.000) in the calculated cell's axes, and is 78% V d and 14% O p. Its inverse masses along x, y and z are 0.12, 0.09 and 0.40 per electron mass.
The relaxation and the bands in r²SCAN+rVV10 took 154.28 CPU core-hours.
In our DFT code, on that code's own k-mesh, r²SCAN without rVV10 gives a gap of 1.59 eV and the hybrid with 17.1% exact exchange 2.80 eV. That share is 1/ε∞, with ε∞ = 5.85 from r²SCAN's linear response for F1-3. Adding the shift gives 2.81 eV.
The density of states per eV and atom, smeared by 0.1 eV, against the energy in eV from the valence top. An orbital's share counts only what lies in the atoms' spheres. Energies with no states are left out. Columns: total, O p, V d, Ag d, Au d.
-6.8: 0.13 0.06 0.01 0.00 0.03
-6.6: 0.42 0.20 0.04 0.00 0.08
-6.4: 0.30 0.15 0.04 0.00 0.03
-6.2: 0.32 0.17 0.05 0.00 0.01
-6.0: 0.42 0.21 0.07 0.00 0.01
-5.8: 0.62 0.30 0.10 0.00 0.01
-5.6: 0.71 0.33 0.11 0.01 0.02
-5.4: 0.73 0.34 0.11 0.01 0.04
-5.2: 0.73 0.35 0.10 0.01 0.04
-5.0: 0.68 0.33 0.10 0.02 0.04
-4.8: 0.74 0.36 0.11 0.03 0.04
-4.6: 0.87 0.43 0.12 0.04 0.05
-4.4: 0.94 0.46 0.12 0.05 0.05
-4.2: 0.91 0.45 0.11 0.05 0.04
-4.0: 0.96 0.49 0.12 0.05 0.04
-3.8: 0.91 0.48 0.11 0.04 0.04
-3.6: 0.86 0.45 0.10 0.03 0.04
-3.4: 0.81 0.42 0.09 0.04 0.06
-3.2: 0.72 0.35 0.06 0.04 0.08
-3.0: 0.80 0.37 0.05 0.06 0.11
-2.8: 0.91 0.43 0.05 0.07 0.13
-2.6: 1.05 0.49 0.05 0.09 0.17
-2.4: 1.03 0.47 0.05 0.09 0.20
-2.2: 0.92 0.39 0.04 0.10 0.20
-2.0: 0.92 0.40 0.04 0.13 0.17
-1.8: 1.05 0.40 0.04 0.24 0.17
-1.6: 1.00 0.35 0.03 0.28 0.15
-1.4: 1.00 0.33 0.04 0.30 0.17
-1.2: 0.90 0.27 0.04 0.28 0.17
-1.0: 0.63 0.18 0.03 0.18 0.13
-0.8: 0.62 0.18 0.03 0.19 0.12
-0.6: 0.67 0.19 0.04 0.24 0.09
-0.4: 0.43 0.12 0.03 0.14 0.07
-0.2: 0.20 0.05 0.01 0.05 0.05
0.0: 0.12 0.02 0.01 0.02 0.04
0.2: 0.01 0.00 0.00 0.00 0.00
1.4: 0.01 0.00 0.00 0.00 0.00
1.6: 0.14 0.02 0.09 0.00 0.00
1.8: 0.37 0.05 0.25 0.00 0.01
2.0: 0.66 0.09 0.44 0.01 0.01
2.2: 0.72 0.10 0.48 0.01 0.01
2.4: 0.72 0.11 0.48 0.01 0.01
2.6: 0.88 0.15 0.59 0.01 0.01
2.8: 0.87 0.15 0.57 0.01 0.00
3.0: 0.87 0.16 0.57 0.01 0.00
3.2: 0.41 0.08 0.27 0.00 0.00
3.4: 0.25 0.05 0.15 0.00 0.01
3.6: 0.22 0.04 0.11 0.00 0.01
3.8: 0.21 0.03 0.09 0.00 0.01
4.0: 0.26 0.04 0.10 0.00 0.01
4.2: 0.33 0.05 0.13 0.00 0.01
4.4: 0.40 0.06 0.18 0.00 0.01
4.6: 0.53 0.10 0.26 0.00 0.01
4.8: 0.56 0.11 0.27 0.00 0.01
5.0: 0.65 0.14 0.31 0.00 0.01
5.2: 0.63 0.15 0.30 0.00 0.01
5.4: 0.53 0.13 0.24 0.00 0.01
5.6: 0.51 0.13 0.23 0.00 0.01
5.8: 0.39 0.10 0.15 0.00 0.01
6.0: 0.27 0.07 0.08 0.00 0.01

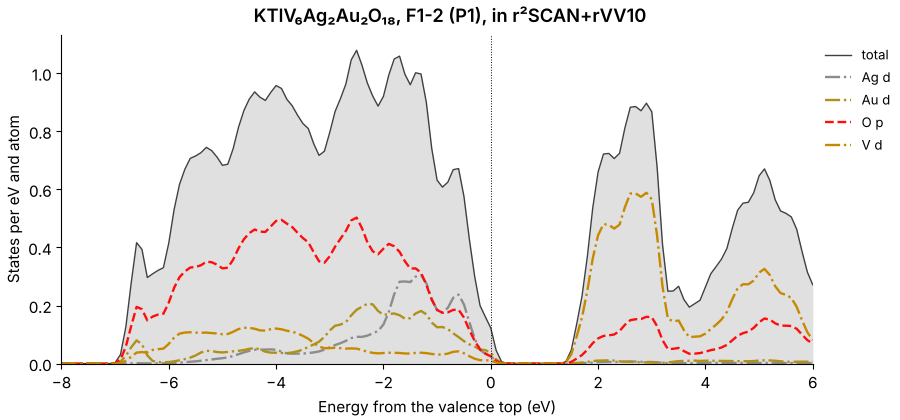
Density of states of F1-2, smeared by 0.1 eV. The gap on the k-mesh is 1.60 eV. The valence top has most weight on Au d, and the conduction bottom on V d. No bands along a path were calculated for this cell of 60 atoms.

F1-3, an ordering of polymorph F1, has 60 atoms in the cell that was calculated.
Its relaxation, from the learned potential's structure, with the volume in Å³/atom, the pressure in GPa, the largest force in eV/Å and the energy in meV/atom above the last step's:
13.588 -0.86 0.404 +1.61
13.362 +0.30 0.381 +1.56
13.444 +0.10 0.132 +0.23
13.444 +0.07 0.129 +0.23
13.217 +1.31 0.101 +1.27
13.483 -0.28 0.319 +0.47
13.473 -0.10 0.079 +0.04
13.470 -0.08 0.067 +0.09
13.463 -0.07 0.016 0.00
Relaxed:
P1; a 8.612, b 9.819, c 10.633, α 110.7, β 104.2, γ 92.2
K 0.010 0.514 0.497
K 0.004 0.517 0.836
Tl 0.842 0.085 0.679
Tl 0.839 0.096 0.317
V 0.577 0.359 0.543
V 0.244 0.282 0.622
V 0.440 0.622 0.772
V 0.742 0.720 0.696
V 0.573 0.348 0.872
V 0.258 0.279 0.954
V 0.442 0.628 0.106
V 0.742 0.716 0.027
V 0.566 0.352 0.210
V 0.246 0.288 0.289
V 0.440 0.632 0.441
V 0.740 0.718 0.360
Ag 0.420 0.968 0.049
Ag 0.418 0.966 0.719
Ag 0.420 0.973 0.382
Ag 0.111 0.637 0.224
Au 0.905 0.368 0.095
Au 0.110 0.917 0.815
Au 0.105 0.921 0.158
Au 0.108 0.918 0.484
O 0.706 0.663 0.837
O 0.257 0.524 0.710
O 0.604 0.184 0.488
O 0.949 0.737 0.734
O 0.287 0.320 0.476
O 0.051 0.278 0.597
O 0.517 0.386 0.706
O 0.759 0.451 0.601
O 0.502 0.603 0.611
O 0.273 0.097 0.563
O 0.696 0.885 0.744
O 0.408 0.795 0.824
O 0.697 0.664 0.169
O 0.259 0.529 0.039
O 0.601 0.177 0.814
O 0.954 0.732 0.079
O 0.322 0.314 0.811
O 0.064 0.277 0.903
O 0.512 0.375 0.037
O 0.767 0.442 0.952
O 0.510 0.600 0.944
O 0.282 0.093 0.899
O 0.699 0.882 0.075
O 0.408 0.801 0.153
O 0.695 0.672 0.503
O 0.249 0.540 0.371
O 0.599 0.179 0.172
O 0.949 0.735 0.406
O 0.308 0.317 0.144
O 0.046 0.292 0.233
O 0.492 0.385 0.373
O 0.746 0.451 0.286
O 0.500 0.607 0.278
O 0.264 0.103 0.235
O 0.698 0.887 0.402
O 0.414 0.806 0.494
K has 9 O at 2.64–3.11 Å (uncounted ones from 3.18); Tl has 6 O at 2.61–3.08 Å; V has 4 or 5 O at 1.61–2.18 Å (uncounted ones from 2.20); Ag has 4 or 6 O at 2.24–2.65 Å; Au has 2 O at 1.98–2.05 Å.
By those neighbours, the K polyhedra share faces with one another and form isolated groups; the Tl polyhedra share faces with one another and form isolated groups; the V polyhedra share corners and edges with one another and form chains; the Ag polyhedra share edges with one another and form isolated groups and chains; no two Au share an anion. All the bonds between cations and anions together form a three-dimensional network.

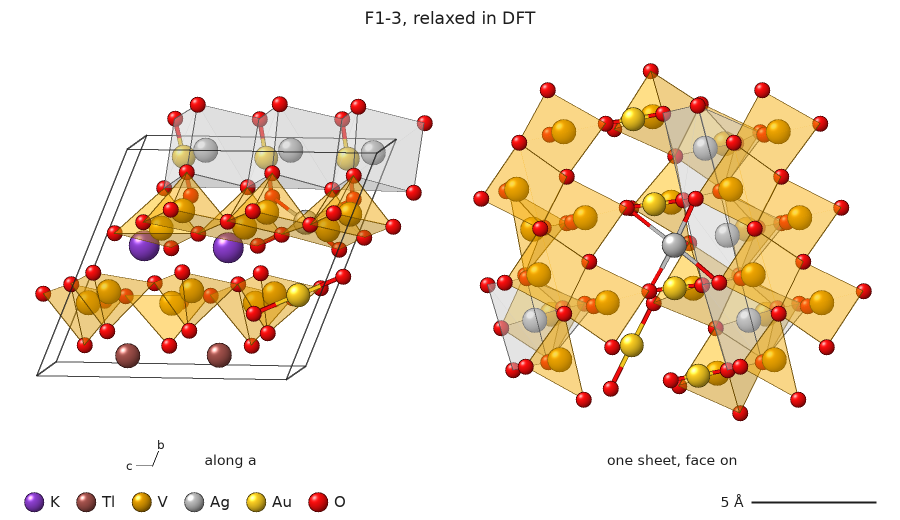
F1-3, relaxed in DFT, seen along a (left) and as one sheet, face on (right), with its conventional cell outlined. Polyhedra are drawn round V and Ag where four to nine neighbours enclose it, and the bonds of K and Tl are left out.

Volume 13.46 Å³/atom. Energy 0.0 meV/atom above DFT's lowest, where the learned potential had +1.0 above its own lowest of these.
On the final k-mesh, 3×3×3, the largest force is 0.019 eV/Å.
The gap is 1.64 eV, and the smallest direct one 1.66 eV.
The valence top lies at k = (0.000, 0.000, 0.000) in the calculated cell's axes, and is 41% Au d, 28% O p, 12% Ag d, 12% V d and 6% Au s. Its inverse masses along x, y and z are 0.23, 0.10 and 0.20 per electron mass.
The conduction bottom lies at k = (0.000, 0.333, 0.000) in the calculated cell's axes, and is 80% V d and 11% O p. Its inverse masses along x, y and z are 0.28, 0.18 and 0.38 per electron mass.
The relaxation and the bands in r²SCAN+rVV10 took 152.78 CPU core-hours.
In our DFT code, on that code's own k-mesh, r²SCAN without rVV10 gives a gap of 1.62 eV and the hybrid with 17.1% exact exchange 2.82 eV. That share is 1/ε∞, with ε∞ = 5.85 from r²SCAN's linear response for this state. Adding the shift gives 2.84 eV.
The bands nearest the valence top, in eV from it:
Γ: -0.68 -0.67 -0.64 -0.53 -0.48 -0.45 -0.37 0.00 1.69 1.79 1.85 1.92 1.96 1.97 2.03 2.04
X: -0.69 -0.63 -0.59 -0.50 -0.46 -0.45 -0.36 -0.03 1.63 1.71 1.80 1.92 1.94 2.00 2.03 2.04
Y: -0.69 -0.67 -0.61 -0.54 -0.47 -0.43 -0.40 -0.05 1.74 1.77 1.81 1.87 1.95 1.97 2.03 2.04
Z: -0.65 -0.62 -0.61 -0.54 -0.49 -0.41 -0.31 -0.04 1.74 1.79 1.84 1.88 1.94 1.97 2.07 2.15
R_2: -0.68 -0.68 -0.61 -0.56 -0.47 -0.44 -0.32 -0.07 1.70 1.82 1.84 1.87 1.92 2.00 2.04 2.11
T_2: -0.70 -0.66 -0.64 -0.54 -0.47 -0.44 -0.31 -0.06 1.73 1.81 1.83 1.89 1.91 1.96 2.04 2.09
U_2: -0.66 -0.64 -0.59 -0.56 -0.53 -0.38 -0.32 -0.02 1.72 1.79 1.84 1.87 1.91 2.02 2.06 2.15
V_2: -0.67 -0.63 -0.62 -0.51 -0.46 -0.43 -0.41 -0.06 1.74 1.78 1.82 1.87 1.88 1.96 2.00 2.03
0.2 of the way from Γ to X: -0.68 -0.66 -0.64 -0.53 -0.48 -0.44 -0.37 0.00 1.68 1.78 1.86 1.90 1.96 1.98 2.03 2.05
0.4 of the way from Γ to X: -0.68 -0.66 -0.63 -0.53 -0.47 -0.43 -0.37 -0.01 1.66 1.76 1.85 1.89 1.96 1.99 2.03 2.06
0.6 of the way from Γ to X: -0.68 -0.66 -0.61 -0.53 -0.46 -0.43 -0.37 -0.02 1.65 1.74 1.83 1.90 1.95 2.00 2.03 2.05
0.8 of the way from Γ to X: -0.68 -0.64 -0.60 -0.51 -0.46 -0.45 -0.36 -0.03 1.64 1.72 1.81 1.91 1.94 2.00 2.03 2.04
0.2 of the way from Y to Γ: -0.68 -0.67 -0.61 -0.53 -0.47 -0.43 -0.40 -0.04 1.73 1.77 1.83 1.87 1.95 1.97 2.02 2.04
0.4 of the way from Y to Γ: -0.68 -0.66 -0.62 -0.53 -0.47 -0.44 -0.39 -0.03 1.72 1.78 1.84 1.88 1.94 1.98 2.01 2.05
0.6 of the way from Y to Γ: -0.67 -0.66 -0.63 -0.53 -0.47 -0.45 -0.38 -0.02 1.70 1.78 1.85 1.90 1.94 1.99 2.01 2.05
0.8 of the way from Y to Γ: -0.67 -0.66 -0.64 -0.53 -0.47 -0.45 -0.37 0.00 1.69 1.79 1.85 1.91 1.95 1.98 2.02 2.05
0.2 of the way from Γ to Z: -0.67 -0.67 -0.64 -0.53 -0.48 -0.44 -0.37 0.00 1.69 1.79 1.84 1.91 1.96 1.98 2.03 2.05
0.4 of the way from Γ to Z: -0.68 -0.66 -0.63 -0.53 -0.48 -0.42 -0.37 -0.01 1.70 1.79 1.83 1.90 1.95 2.00 2.04 2.09
0.6 of the way from Γ to Z: -0.66 -0.64 -0.63 -0.53 -0.49 -0.41 -0.35 -0.02 1.72 1.79 1.83 1.89 1.94 2.00 2.05 2.12
0.8 of the way from Γ to Z: -0.65 -0.63 -0.62 -0.53 -0.49 -0.41 -0.32 -0.04 1.74 1.79 1.84 1.88 1.94 1.98 2.06 2.14
0.2 of the way from R_2 to Γ: -0.69 -0.67 -0.61 -0.55 -0.48 -0.44 -0.33 -0.06 1.69 1.80 1.85 1.88 1.92 2.00 2.04 2.11
0.4 of the way from R_2 to Γ: -0.71 -0.68 -0.61 -0.53 -0.49 -0.42 -0.36 -0.04 1.68 1.78 1.85 1.90 1.93 1.99 2.06 2.09
0.6 of the way from R_2 to Γ: -0.70 -0.68 -0.61 -0.52 -0.50 -0.40 -0.39 -0.03 1.68 1.77 1.86 1.89 1.95 2.00 2.04 2.08
0.8 of the way from R_2 to Γ: -0.68 -0.66 -0.64 -0.53 -0.48 -0.43 -0.37 -0.01 1.68 1.78 1.86 1.89 1.96 2.00 2.03 2.05
0.2 of the way from Γ to T_2: -0.68 -0.66 -0.64 -0.54 -0.47 -0.44 -0.37 -0.01 1.69 1.79 1.85 1.91 1.96 1.99 2.03 2.05
0.4 of the way from Γ to T_2: -0.68 -0.65 -0.63 -0.54 -0.47 -0.41 -0.38 -0.03 1.70 1.78 1.84 1.90 1.96 1.98 2.04 2.07
0.6 of the way from Γ to T_2: -0.69 -0.66 -0.62 -0.54 -0.48 -0.41 -0.36 -0.05 1.71 1.79 1.84 1.90 1.94 1.97 2.04 2.09
0.8 of the way from Γ to T_2: -0.70 -0.66 -0.63 -0.54 -0.48 -0.43 -0.32 -0.06 1.73 1.80 1.84 1.90 1.91 1.96 2.04 2.10
0.2 of the way from U_2 to Γ: -0.67 -0.64 -0.59 -0.56 -0.53 -0.38 -0.33 -0.02 1.72 1.78 1.85 1.87 1.91 2.02 2.05 2.13
0.4 of the way from U_2 to Γ: -0.68 -0.64 -0.60 -0.55 -0.53 -0.38 -0.36 -0.01 1.71 1.78 1.85 1.88 1.93 2.02 2.04 2.11
0.6 of the way from U_2 to Γ: -0.68 -0.65 -0.62 -0.54 -0.51 -0.40 -0.37 -0.01 1.70 1.79 1.85 1.89 1.94 2.01 2.03 2.08
0.8 of the way from U_2 to Γ: -0.68 -0.66 -0.64 -0.53 -0.49 -0.43 -0.37 0.00 1.69 1.79 1.85 1.91 1.95 1.99 2.03 2.05
0.2 of the way from Γ to V_2: -0.67 -0.66 -0.63 -0.54 -0.48 -0.44 -0.37 -0.01 1.69 1.79 1.84 1.92 1.95 1.97 2.01 2.05
0.4 of the way from Γ to V_2: -0.66 -0.64 -0.62 -0.55 -0.48 -0.44 -0.37 -0.02 1.70 1.78 1.84 1.90 1.93 1.97 2.00 2.05
0.6 of the way from Γ to V_2: -0.66 -0.64 -0.61 -0.53 -0.48 -0.44 -0.38 -0.04 1.72 1.77 1.83 1.88 1.90 1.97 2.00 2.04
0.8 of the way from Γ to V_2: -0.66 -0.63 -0.61 -0.51 -0.48 -0.43 -0.40 -0.05 1.73 1.77 1.83 1.87 1.89 1.97 2.00 2.03
The density of states per eV and atom, smeared by 0.1 eV, against the energy in eV from the valence top. An orbital's share counts only what lies in the atoms' spheres. Energies with no states are left out. Columns: total, O p, K d, V d, Ag d, Au d.
-7.0: 0.01 0.00 0.00 0.00 0.00 0.00
-6.8: 0.15 0.07 0.00 0.01 0.00 0.03
-6.6: 0.34 0.16 0.00 0.03 0.00 0.07
-6.4: 0.36 0.18 0.00 0.05 0.00 0.03
-6.2: 0.37 0.19 0.00 0.06 0.00 0.01
-6.0: 0.47 0.23 0.00 0.08 0.00 0.01
-5.8: 0.63 0.30 0.00 0.10 0.00 0.02
-5.6: 0.71 0.33 0.00 0.11 0.01 0.03
-5.4: 0.76 0.35 0.00 0.11 0.01 0.05
-5.2: 0.69 0.33 0.00 0.10 0.01 0.04
-5.0: 0.68 0.33 0.00 0.10 0.02 0.04
-4.8: 0.77 0.37 0.00 0.11 0.03 0.04
-4.6: 0.85 0.42 0.00 0.12 0.04 0.05
-4.4: 0.94 0.46 0.00 0.12 0.05 0.05
-4.2: 0.97 0.49 0.00 0.12 0.05 0.05
-4.0: 0.96 0.50 0.00 0.12 0.04 0.04
-3.8: 0.85 0.46 0.00 0.11 0.03 0.03
-3.6: 0.84 0.44 0.00 0.10 0.03 0.04
-3.4: 0.82 0.41 0.00 0.08 0.05 0.06
-3.2: 0.75 0.36 0.00 0.06 0.05 0.08
-3.0: 0.83 0.38 0.00 0.05 0.06 0.12
-2.8: 0.93 0.43 0.00 0.05 0.08 0.14
-2.6: 1.08 0.50 0.00 0.05 0.10 0.18
-2.4: 1.00 0.44 0.00 0.04 0.11 0.19
-2.2: 0.90 0.37 0.00 0.04 0.12 0.18
-2.0: 0.95 0.41 0.00 0.04 0.16 0.15
-1.8: 1.00 0.41 0.00 0.04 0.22 0.14
-1.6: 0.97 0.33 0.00 0.03 0.27 0.17
-1.4: 1.01 0.31 0.00 0.04 0.31 0.19
-1.2: 0.85 0.25 0.00 0.04 0.26 0.18
-1.0: 0.66 0.20 0.00 0.03 0.18 0.14
-0.8: 0.60 0.17 0.00 0.03 0.18 0.10
-0.6: 0.66 0.19 0.00 0.04 0.23 0.09
-0.4: 0.42 0.11 0.00 0.02 0.14 0.07
-0.2: 0.09 0.02 0.00 0.01 0.02 0.03
0.0: 0.12 0.03 0.00 0.01 0.01 0.04
0.2: 0.01 0.00 0.00 0.00 0.00 0.00
1.6: 0.11 0.01 0.00 0.08 0.00 0.00
1.8: 0.53 0.07 0.00 0.36 0.00 0.01
2.0: 0.69 0.09 0.00 0.46 0.00 0.01
2.2: 0.71 0.10 0.00 0.46 0.01 0.01
2.4: 0.78 0.12 0.00 0.52 0.01 0.01
2.6: 0.84 0.14 0.00 0.56 0.01 0.01
2.8: 0.89 0.16 0.00 0.59 0.01 0.01
3.0: 0.80 0.15 0.00 0.52 0.00 0.00
3.2: 0.33 0.06 0.00 0.21 0.00 0.00
3.4: 0.26 0.05 0.00 0.15 0.00 0.01
3.6: 0.21 0.04 0.00 0.10 0.00 0.01
3.8: 0.22 0.04 0.00 0.10 0.00 0.01
4.0: 0.27 0.04 0.00 0.10 0.00 0.01
4.2: 0.33 0.05 0.00 0.14 0.00 0.01
4.4: 0.46 0.08 0.00 0.22 0.00 0.01
4.6: 0.53 0.10 0.00 0.26 0.00 0.01
4.8: 0.55 0.11 0.00 0.27 0.00 0.01
5.0: 0.64 0.14 0.00 0.31 0.00 0.01
5.2: 0.64 0.15 0.00 0.30 0.00 0.01
5.4: 0.54 0.14 0.00 0.26 0.00 0.01
5.6: 0.46 0.12 0.00 0.21 0.00 0.01
5.8: 0.34 0.09 0.00 0.12 0.00 0.01
6.0: 0.25 0.06 0.00 0.07 0.00 0.01
6.2: 0.16 0.04 0.00 0.03 0.00 0.01
6.4: 0.14 0.03 0.00 0.02 0.00 0.00
6.6: 0.18 0.04 0.00 0.02 0.00 0.01
6.8: 0.15 0.03 0.00 0.01 0.00 0.01
7.0: 0.11 0.02 0.00 0.01 0.00 0.00
7.2: 0.17 0.03 0.00 0.01 0.00 0.00
7.4: 0.17 0.03 0.00 0.01 0.00 0.00
7.6: 0.12 0.01 0.00 0.00 0.00 0.00
7.8: 0.16 0.02 0.00 0.00 0.00 0.00
8.0: 0.13 0.02 0.00 0.00 0.00 0.00
8.2: 0.15 0.02 0.00 0.00 0.00 0.00
8.4: 0.13 0.01 0.01 0.00 0.00 0.00
8.6: 0.17 0.02 0.01 0.00 0.00 0.00
8.8: 0.15 0.02 0.01 0.00 0.00 0.00
9.0: 0.16 0.02 0.02 0.00 0.00 0.00
9.2: 0.21 0.02 0.03 0.00 0.00 0.00
9.4: 0.29 0.03 0.04 0.00 0.00 0.00
9.6: 0.28 0.03 0.04 0.00 0.00 0.00
9.8: 0.26 0.02 0.03 0.00 0.00 0.00
10.0: 0.29 0.03 0.05 0.00 0.00 0.00
10.2: 0.32 0.03 0.06 0.00 0.00 0.00
10.4: 0.32 0.03 0.07 0.00 0.00 0.00
10.6: 0.25 0.02 0.06 0.00 0.00 0.00
10.8: 0.21 0.02 0.04 0.00 0.00 0.00
11.0: 0.29 0.02 0.07 0.00 0.00 0.00
11.2: 0.32 0.03 0.08 0.00 0.00 0.00
11.4: 0.33 0.03 0.09 0.00 0.00 0.00
11.6: 0.35 0.03 0.09 0.00 0.00 0.00
11.8: 0.33 0.03 0.07 0.00 0.00 0.00
12.0: 0.31 0.03 0.04 0.00 0.00 0.00
12.2: 0.28 0.02 0.02 0.00 0.00 0.00
12.4: 0.30 0.03 0.02 0.01 0.00 0.00
12.6: 0.31 0.03 0.02 0.01 0.00 0.00
12.8: 0.30 0.03 0.01 0.01 0.00 0.00
13.0: 0.30 0.03 0.01 0.01 0.00 0.00
13.2: 0.26 0.03 0.01 0.01 0.00 0.00
13.4: 0.29 0.03 0.01 0.01 0.00 0.00
13.6: 0.33 0.03 0.01 0.01 0.00 0.00
13.8: 0.35 0.03 0.02 0.01 0.00 0.00
14.0: 0.36 0.03 0.01 0.01 0.00 0.00

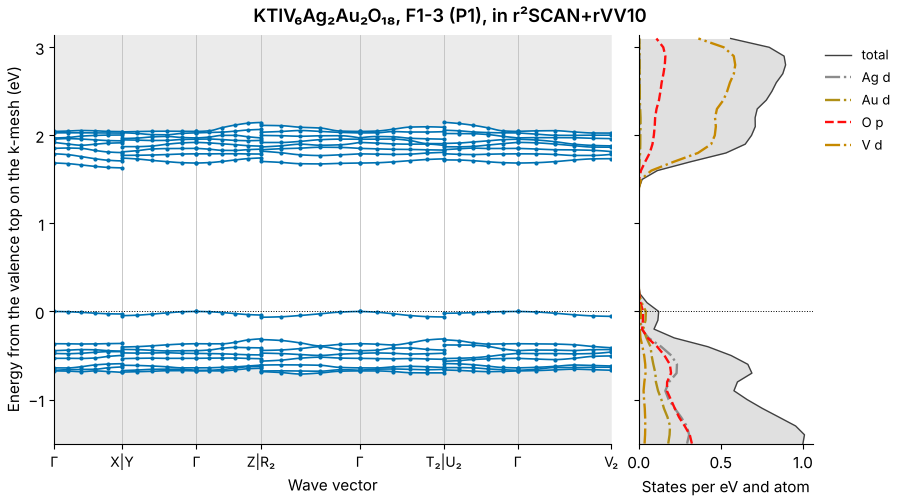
Bands and density of states of F1-3, in its cell of 60 atoms. The gap is 1.64 eV and indirect. The valence top lies at Γ with most weight on Au d, and the conduction bottom at k = (0.00, 0.33, 0.00) in the calculated cell's axes with most on V d. Dots are calculated levels and lines join them in order of energy; only 16 bands round the valence top were kept, and any others lie in the grey areas.

F1-SQS, a special quasirandom structure of polymorph F1, has 60 atoms in the cell that was calculated.
Relaxed:
P1; a 8.539, b 10.298, c 10.544, α 104.5, β 110.6, γ 90.2
K 0.522 0.011 0.192
K 0.871 0.084 0.681
Tl 0.992 0.501 0.464
Tl 0.477 0.971 0.766
V 0.585 0.368 0.558
V 0.262 0.256 0.610
V 0.410 0.596 0.750
V 0.749 0.697 0.701
V 0.607 0.324 0.886
V 0.292 0.225 0.945
V 0.389 0.663 0.093
V 0.692 0.743 0.020
V 0.588 0.355 0.227
V 0.258 0.275 0.279
V 0.408 0.635 0.435
V 0.696 0.755 0.373
Ag 0.035 0.465 0.785
Ag 0.001 0.411 0.027
Ag 0.155 0.858 0.865
Ag 0.081 0.913 0.433
Au 0.465 0.002 0.480
Au 0.086 0.941 0.169
Au 0.061 0.657 0.219
Au 0.900 0.110 0.259
O 0.672 0.658 0.837
O 0.254 0.472 0.699
O 0.646 0.218 0.519
O 0.957 0.693 0.759
O 0.302 0.313 0.468
O 0.062 0.250 0.579
O 0.526 0.365 0.712
O 0.766 0.470 0.634
O 0.472 0.571 0.593
O 0.274 0.086 0.532
O 0.733 0.859 0.738
O 0.313 0.730 0.738
O 0.647 0.744 0.183
O 0.246 0.532 0.017
O 0.716 0.196 0.860
O 0.921 0.775 0.105
O 0.355 0.244 0.796
O 0.097 0.266 0.881
O 0.532 0.302 0.032
O 0.739 0.460 0.984
O 0.480 0.629 0.948
O 0.279 0.060 0.930
O 0.641 0.888 0.003
O 0.289 0.801 0.081
O 0.664 0.673 0.503
O 0.215 0.543 0.329
O 0.723 0.242 0.277
O 0.906 0.763 0.433
O 0.339 0.295 0.139
O 0.063 0.300 0.207
O 0.496 0.392 0.372
O 0.695 0.501 0.266
O 0.453 0.667 0.279
O 0.255 0.100 0.239
O 0.656 0.915 0.431
O 0.353 0.779 0.501
K has 6 or 7 O at 2.61–2.98 Å; Tl has 6 or 8 O at 2.55–3.12 Å (uncounted ones from 3.22); V has 4 or 5 O at 1.60–2.14 Å (uncounted ones from 2.20); Ag has 2 to 5 O at 2.14–2.50 Å; Au has 1 or 2 O at 1.98–2.06 Å.
By those neighbours, the K polyhedra share corners with one another and form isolated groups; no two Tl share an anion; the V polyhedra share corners and edges with one another and form chains; the Ag polyhedra share corners and edges with one another and form isolated groups; the Au polyhedra share corners with one another and form isolated groups. All the bonds between cations and anions together form a three-dimensional network.
Volume 13.92 Å³/atom. Energy +57.5 meV/atom above DFT's lowest, where the learned potential had +51.3 above its own lowest of these.
On the final k-mesh, 3×3×3, the largest force is 0.042 eV/Å.
The gap is 1.18 eV, and the smallest direct one 1.19 eV.
The valence top lies at k = (-0.333, 0.333, 0.000) in the calculated cell's axes, and is 34% O p, 30% Au d, 14% Ag d, 9% V d and 6% Tl s. Its inverse masses along x, y and z are 0.12, 0.42 and 0.17 per electron mass.
The conduction bottom lies at k = (-0.333, 0.000, 0.333) in the calculated cell's axes, and is 51% V d, 20% Au d, 14% O p and 5% Au s. Its inverse masses along x, y and z are 0.09, 0.24 and 0.04 per electron mass.
The relaxation and the bands in r²SCAN+rVV10 took 150.98 CPU core-hours.
In our DFT code, on that code's own k-mesh, r²SCAN without rVV10 gives a gap of 1.17 eV and the hybrid with 17.1% exact exchange 2.35 eV. That share is 1/ε∞, with ε∞ = 5.85 from r²SCAN's linear response for F1-3. Adding the shift gives 2.36 eV.

F2-1, one ordering of polymorph F2, has 60 atoms in the cell that was calculated.
Its relaxation, from the learned potential's structure, with the volume in Å³/atom, the pressure in GPa, the largest force in eV/Å and the energy in meV/atom above the last step's:
13.610 -0.84 0.417 +1.64
13.388 +0.31 0.395 +1.54
13.489 -0.04 0.125 +0.23
13.516 -0.04 0.137 +0.42
13.508 -0.10 0.069 +0.03
13.494 -0.09 0.044 +0.04
13.486 +0.05 0.016 0.00
Relaxed:
P1; a 8.601, b 9.832, c 10.652, α 110.8, β 104.2, γ 91.9
K 0.001 0.493 0.163
K 0.002 0.505 0.506
Tl 0.844 0.078 0.312
Tl 0.835 0.057 0.676
V 0.570 0.342 0.544
V 0.255 0.268 0.624
V 0.437 0.616 0.776
V 0.738 0.703 0.699
V 0.566 0.341 0.878
V 0.249 0.281 0.961
V 0.440 0.625 0.114
V 0.738 0.706 0.030
V 0.572 0.347 0.214
V 0.244 0.271 0.293
V 0.436 0.613 0.443
V 0.740 0.707 0.365
Ag 0.423 0.961 0.727
Ag 0.118 0.644 0.903
Ag 0.418 0.962 0.050
Ag 0.416 0.959 0.390
Au 0.908 0.379 0.772
Au 0.101 0.913 0.823
Au 0.106 0.907 0.158
Au 0.108 0.906 0.490
O 0.696 0.655 0.840
O 0.253 0.519 0.711
O 0.604 0.171 0.494
O 0.951 0.724 0.746
O 0.318 0.303 0.482
O 0.061 0.264 0.575
O 0.509 0.373 0.709
O 0.764 0.441 0.624
O 0.505 0.591 0.615
O 0.280 0.081 0.570
O 0.693 0.869 0.741
O 0.403 0.789 0.824
O 0.693 0.658 0.174
O 0.251 0.532 0.043
O 0.606 0.171 0.826
O 0.948 0.725 0.080
O 0.311 0.307 0.814
O 0.052 0.296 0.905
O 0.493 0.369 0.041
O 0.743 0.446 0.954
O 0.497 0.598 0.949
O 0.261 0.095 0.904
O 0.692 0.872 0.075
O 0.414 0.799 0.167
O 0.701 0.653 0.507
O 0.253 0.516 0.380
O 0.598 0.173 0.168
O 0.948 0.725 0.408
O 0.290 0.311 0.148
O 0.051 0.268 0.268
O 0.512 0.377 0.379
O 0.755 0.440 0.274
O 0.499 0.592 0.281
O 0.272 0.086 0.233
O 0.695 0.874 0.414
O 0.406 0.787 0.495
K has 9 O at 2.62–3.11 Å (uncounted ones from 3.16); Tl has 5 or 6 O at 2.56–3.11 Å; V has 4 or 5 O at 1.61–2.14 Å (uncounted ones from 2.19); Ag has 4 or 6 O at 2.27–2.63 Å; Au has 2 O at 1.99–2.06 Å.
By those neighbours, the K polyhedra share faces with one another and form isolated groups; the Tl polyhedra share edges with one another and form isolated groups; the V polyhedra share corners and edges with one another and form chains; the Ag polyhedra share edges with one another and form isolated groups and chains; no two Au share an anion. All the bonds between cations and anions together form a three-dimensional network.

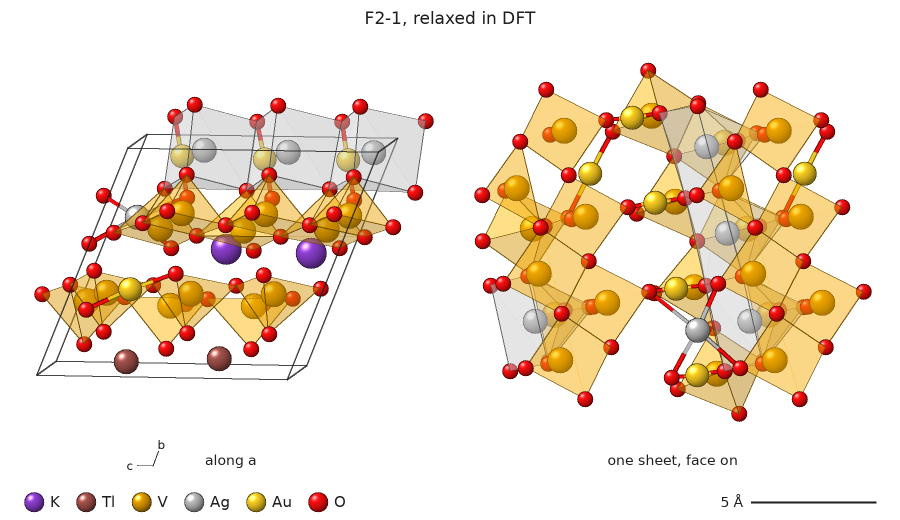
F2-1, relaxed in DFT, seen along a (left) and as one sheet, face on (right), with its conventional cell outlined. Polyhedra are drawn round V and Ag where four to nine neighbours enclose it, and the bonds of K and Tl are left out.

Volume 13.49 Å³/atom. Energy +1.9 meV/atom above DFT's lowest, where the learned potential had +2.8 above its own lowest of these.
On the final k-mesh, 3×3×3, the largest force is 0.015 eV/Å.
The gap is 1.65 eV, and the smallest direct one 1.68 eV.
The valence top lies at k = (0.000, 0.000, 0.000) in the calculated cell's axes, and is 37% Au d, 29% O p, 12% V d, 10% Ag d and 5% Tl s. Its inverse masses along x, y and z are 0.20, 0.22 and 0.08 per electron mass.
The conduction bottom lies at k = (0.000, 0.333, 0.000) in the calculated cell's axes, and is 79% V d and 11% O p. Its inverse masses along x, y and z are 0.15, 0.11 and 0.32 per electron mass.
The relaxation and the bands in r²SCAN+rVV10 took 158.92 CPU core-hours.
In our DFT code, on that code's own k-mesh, r²SCAN without rVV10 gives a gap of 1.63 eV and the hybrid with 17.1% exact exchange 2.79 eV. That share is 1/ε∞, with ε∞ = 5.85 from r²SCAN's linear response for F1-3, since this one's own ε∞ wasn't calculated. Adding the shift gives 2.81 eV.
The density of states per eV and atom, smeared by 0.1 eV, against the energy in eV from the valence top. An orbital's share counts only what lies in the atoms' spheres. Energies with no states are left out. Columns: total, O p, V d, Ag d, Au d.
-7.0: 0.01 0.00 0.00 0.00 0.00
-6.8: 0.15 0.07 0.01 0.00 0.03
-6.6: 0.34 0.16 0.03 0.00 0.06
-6.4: 0.36 0.18 0.05 0.00 0.03
-6.2: 0.36 0.19 0.05 0.00 0.01
-6.0: 0.46 0.23 0.07 0.00 0.01
-5.8: 0.67 0.31 0.10 0.00 0.02
-5.6: 0.71 0.33 0.11 0.01 0.03
-5.4: 0.73 0.34 0.11 0.01 0.05
-5.2: 0.72 0.34 0.10 0.01 0.04
-5.0: 0.64 0.31 0.10 0.02 0.04
-4.8: 0.73 0.35 0.11 0.02 0.04
-4.6: 0.86 0.42 0.12 0.04 0.05
-4.4: 0.96 0.47 0.12 0.05 0.06
-4.2: 0.93 0.46 0.11 0.05 0.05
-4.0: 0.96 0.49 0.12 0.05 0.04
-3.8: 0.89 0.47 0.11 0.04 0.04
-3.6: 0.85 0.44 0.10 0.04 0.05
-3.4: 0.82 0.41 0.08 0.05 0.07
-3.2: 0.78 0.37 0.06 0.06 0.09
-3.0: 0.85 0.39 0.06 0.07 0.12
-2.8: 0.92 0.42 0.05 0.08 0.15
-2.6: 1.04 0.49 0.05 0.09 0.17
-2.4: 1.01 0.45 0.05 0.10 0.19
-2.2: 0.91 0.38 0.04 0.12 0.19
-2.0: 0.97 0.40 0.04 0.16 0.17
-1.8: 0.99 0.40 0.04 0.22 0.14
-1.6: 0.94 0.34 0.04 0.27 0.13
-1.4: 1.05 0.34 0.04 0.31 0.18
-1.2: 0.90 0.29 0.04 0.26 0.17
-1.0: 0.58 0.19 0.03 0.16 0.11
-0.8: 0.60 0.17 0.04 0.20 0.09
-0.6: 0.72 0.20 0.04 0.25 0.09
-0.4: 0.37 0.10 0.02 0.11 0.07
-0.2: 0.07 0.02 0.01 0.01 0.02
0.0: 0.12 0.03 0.01 0.01 0.04
0.2: 0.01 0.00 0.00 0.00 0.00
1.6: 0.13 0.01 0.08 0.00 0.00
1.8: 0.49 0.06 0.33 0.00 0.01
2.0: 0.68 0.09 0.46 0.00 0.01
2.2: 0.74 0.10 0.48 0.01 0.01
2.4: 0.76 0.12 0.50 0.01 0.01
2.6: 0.82 0.14 0.54 0.01 0.01
2.8: 0.89 0.16 0.58 0.01 0.01
3.0: 0.74 0.14 0.49 0.00 0.00
3.2: 0.42 0.08 0.27 0.00 0.00
3.4: 0.28 0.06 0.16 0.00 0.01
3.6: 0.22 0.04 0.10 0.00 0.01
3.8: 0.28 0.05 0.11 0.00 0.01
4.0: 0.22 0.03 0.08 0.00 0.01
4.2: 0.31 0.05 0.13 0.00 0.01
4.4: 0.40 0.07 0.19 0.00 0.01
4.6: 0.54 0.10 0.27 0.00 0.01
4.8: 0.55 0.11 0.27 0.00 0.01
5.0: 0.61 0.14 0.30 0.00 0.01
5.2: 0.63 0.15 0.31 0.00 0.01
5.4: 0.55 0.14 0.26 0.00 0.01
5.6: 0.50 0.13 0.22 0.00 0.01
5.8: 0.36 0.09 0.13 0.00 0.01
6.0: 0.22 0.06 0.07 0.00 0.01

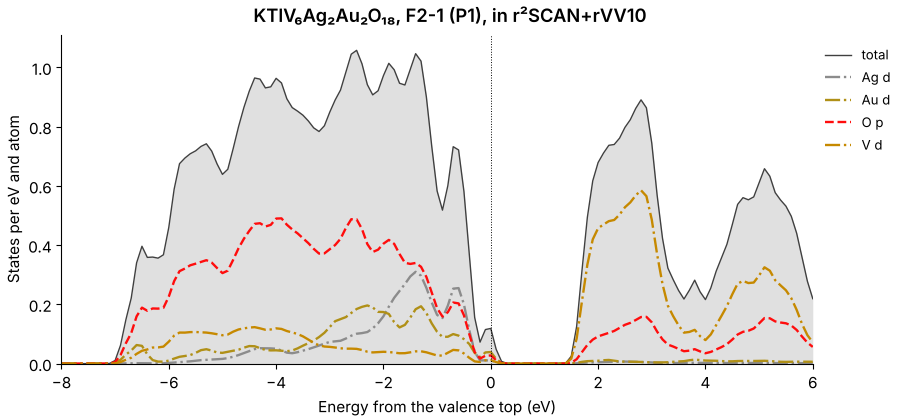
Density of states of F2-1, smeared by 0.1 eV. The gap on the k-mesh is 1.65 eV. The valence top has most weight on Au d, and the conduction bottom on V d. No bands along a path were calculated for this cell of 60 atoms.

F2-2, an ordering of polymorph F2, has 60 atoms in the cell that was calculated.
Its relaxation, from the learned potential's structure, with the volume in Å³/atom, the pressure in GPa, the largest force in eV/Å and the energy in meV/atom above the last step's:
13.631 -0.83 0.414 +1.89
13.400 +0.27 0.411 +1.81
13.486 +0.04 0.159 +0.34
13.526 +0.01 0.173 +0.30
13.526 -0.10 0.058 +0.05
13.499 -0.06 0.052 +0.03
13.499 -0.01 0.021 0.00
Relaxed:
P1; a 8.607, b 9.876, c 10.641, α 111.2, β 104.2, γ 91.9
K 0.001 0.489 0.160
K 0.002 0.504 0.505
Tl 0.841 0.083 0.314
Tl 0.840 0.054 0.679
V 0.570 0.341 0.541
V 0.250 0.272 0.625
V 0.441 0.616 0.776
V 0.741 0.698 0.697
V 0.568 0.341 0.877
V 0.252 0.270 0.956
V 0.437 0.629 0.115
V 0.735 0.710 0.033
V 0.568 0.350 0.212
V 0.247 0.268 0.290
V 0.432 0.614 0.442
V 0.743 0.705 0.365
Ag 0.428 0.959 0.725
Ag 0.421 0.962 0.051
Ag 0.419 0.961 0.396
Ag 0.901 0.377 0.776
Au 0.107 0.636 0.903
Au 0.106 0.905 0.825
Au 0.105 0.909 0.167
Au 0.108 0.908 0.486
O 0.698 0.653 0.842
O 0.262 0.513 0.701
O 0.605 0.171 0.486
O 0.961 0.714 0.762
O 0.313 0.301 0.480
O 0.055 0.271 0.588
O 0.512 0.370 0.707
O 0.756 0.441 0.612
O 0.510 0.594 0.615
O 0.275 0.086 0.569
O 0.704 0.866 0.745
O 0.404 0.787 0.822
O 0.687 0.657 0.173
O 0.240 0.545 0.033
O 0.604 0.170 0.825
O 0.941 0.732 0.099
O 0.312 0.307 0.814
O 0.057 0.281 0.914
O 0.494 0.374 0.040
O 0.750 0.442 0.946
O 0.498 0.598 0.949
O 0.268 0.085 0.896
O 0.687 0.875 0.076
O 0.419 0.803 0.171
O 0.714 0.656 0.511
O 0.247 0.524 0.383
O 0.600 0.178 0.166
O 0.950 0.726 0.403
O 0.298 0.310 0.146
O 0.054 0.269 0.264
O 0.503 0.379 0.376
O 0.750 0.448 0.277
O 0.491 0.595 0.280
O 0.272 0.084 0.228
O 0.697 0.872 0.416
O 0.411 0.790 0.499
K has 8 or 9 O at 2.61–2.94 Å; Tl has 4 or 6 O at 2.56–3.04 Å (uncounted ones from 3.08); V has 4 or 5 O at 1.62–2.13 Å (uncounted ones from 2.20); Ag has 4 or 6 O at 2.19–2.61 Å; Au has 2 O at 1.99–2.09 Å.
By those neighbours, the K polyhedra share faces with one another and form isolated groups; the Tl polyhedra share corners with one another and form isolated groups; the V polyhedra share corners and edges with one another and form chains; the Ag polyhedra share edges with one another and form isolated groups and chains; the Au polyhedra share corners with one another and form isolated groups. All the bonds between cations and anions together form a three-dimensional network.

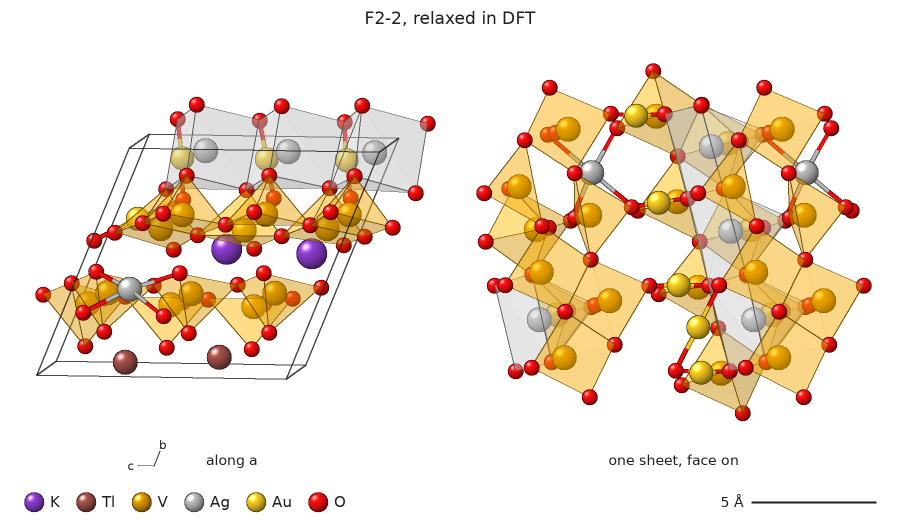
F2-2, relaxed in DFT, seen along a (left) and as one sheet, face on (right), with its conventional cell outlined. Polyhedra are drawn round V and Ag where four to nine neighbours enclose it, and the bonds of K and Tl are left out.

Volume 13.50 Å³/atom. Energy +3.1 meV/atom above DFT's lowest, where the learned potential had +3.2 above its own lowest of these.
On the final k-mesh, 3×3×3, the largest force is 0.022 eV/Å.
The gap is 1.57 eV, and the smallest direct one 1.59 eV.
The valence top lies at k = (0.000, 0.000, 0.333) in the calculated cell's axes, and is 35% Au d, 25% O p, 20% Ag d, 9% V d and 4% Au s. Its inverse masses along x, y and z are 0.21, 0.51 and 0.06 per electron mass.
The conduction bottom lies at k = (0.000, 0.333, 0.000) in the calculated cell's axes, and is 78% V d and 14% O p. Its inverse masses along x, y and z are 0.12, 0.10 and 0.41 per electron mass.
The relaxation and the bands in r²SCAN+rVV10 took 161.17 CPU core-hours.
In our DFT code, on that code's own k-mesh, r²SCAN without rVV10 gives a gap of 1.55 eV and the hybrid with 17.1% exact exchange 2.72 eV. That share is 1/ε∞, with ε∞ = 5.85 from r²SCAN's linear response for F1-3, since this one's own ε∞ wasn't calculated. Adding the shift gives 2.74 eV.
The density of states per eV and atom, smeared by 0.1 eV, against the energy in eV from the valence top. An orbital's share counts only what lies in the atoms' spheres. Energies with no states are left out. Columns: total, O p, V d, Ag d, Au d.
-7.0: 0.01 0.00 0.00 0.00 0.00
-6.8: 0.14 0.07 0.01 0.00 0.03
-6.6: 0.36 0.17 0.03 0.00 0.07
-6.4: 0.30 0.15 0.04 0.00 0.03
-6.2: 0.34 0.18 0.05 0.00 0.01
-6.0: 0.43 0.21 0.07 0.00 0.01
-5.8: 0.64 0.30 0.10 0.00 0.01
-5.6: 0.69 0.33 0.11 0.01 0.02
-5.4: 0.70 0.33 0.10 0.01 0.04
-5.2: 0.74 0.35 0.11 0.02 0.04
-5.0: 0.69 0.33 0.10 0.02 0.04
-4.8: 0.73 0.35 0.11 0.03 0.04
-4.6: 0.85 0.41 0.12 0.04 0.05
-4.4: 0.96 0.47 0.12 0.05 0.06
-4.2: 0.92 0.46 0.11 0.05 0.04
-4.0: 0.95 0.48 0.12 0.05 0.04
-3.8: 0.94 0.49 0.11 0.05 0.04
-3.6: 0.85 0.44 0.10 0.04 0.05
-3.4: 0.81 0.41 0.09 0.04 0.06
-3.2: 0.76 0.37 0.06 0.05 0.08
-3.0: 0.77 0.36 0.05 0.06 0.11
-2.8: 0.91 0.40 0.05 0.07 0.16
-2.6: 1.06 0.50 0.05 0.09 0.17
-2.4: 1.06 0.49 0.05 0.10 0.19
-2.2: 0.91 0.39 0.04 0.10 0.20
-2.0: 0.93 0.40 0.04 0.14 0.17
-1.8: 1.04 0.40 0.04 0.23 0.18
-1.6: 0.98 0.36 0.04 0.26 0.15
-1.4: 0.97 0.33 0.04 0.28 0.16
-1.2: 0.90 0.29 0.03 0.26 0.17
-1.0: 0.64 0.20 0.03 0.19 0.12
-0.8: 0.59 0.17 0.03 0.18 0.10
-0.6: 0.73 0.20 0.05 0.26 0.09
-0.4: 0.41 0.11 0.02 0.14 0.06
-0.2: 0.16 0.04 0.01 0.03 0.04
0.0: 0.11 0.02 0.01 0.02 0.04
0.2: 0.01 0.00 0.00 0.00 0.00
1.4: 0.01 0.00 0.01 0.00 0.00
1.6: 0.14 0.02 0.10 0.00 0.00
1.8: 0.34 0.04 0.23 0.00 0.01
2.0: 0.69 0.09 0.46 0.01 0.01
2.2: 0.70 0.10 0.46 0.01 0.01
2.4: 0.70 0.11 0.46 0.01 0.01
2.6: 0.89 0.15 0.59 0.01 0.01
2.8: 0.88 0.15 0.58 0.01 0.01
3.0: 0.83 0.15 0.54 0.00 0.00
3.2: 0.46 0.09 0.30 0.00 0.00
3.4: 0.26 0.05 0.15 0.00 0.01
3.6: 0.26 0.05 0.13 0.00 0.01
3.8: 0.26 0.04 0.10 0.00 0.01
4.0: 0.23 0.04 0.09 0.00 0.01
4.2: 0.30 0.05 0.13 0.00 0.01
4.4: 0.39 0.06 0.18 0.00 0.01
4.6: 0.51 0.09 0.25 0.00 0.01
4.8: 0.55 0.11 0.27 0.00 0.01
5.0: 0.61 0.14 0.30 0.00 0.01
5.2: 0.66 0.16 0.32 0.00 0.01
5.4: 0.52 0.13 0.25 0.00 0.01
5.6: 0.51 0.13 0.23 0.00 0.01
5.8: 0.43 0.11 0.16 0.00 0.01
6.0: 0.24 0.06 0.08 0.00 0.01

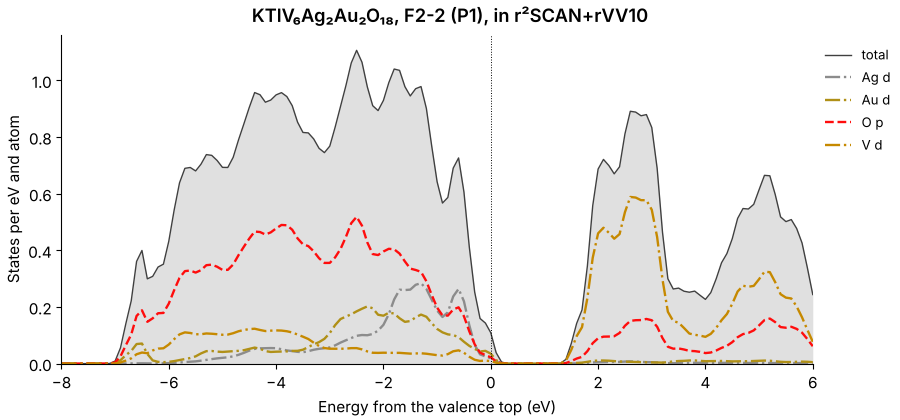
Density of states of F2-2, smeared by 0.1 eV. The gap on the k-mesh is 1.57 eV. The valence top has most weight on Au d, and the conduction bottom on V d. No bands along a path were calculated for this cell of 60 atoms.
